# The electronic properties of each polymorph of TiMn2Se4O2

The nominal charges in TiMn2Se4O2 are Ti +4, Mn +4, Se -2 and O -2. A search with a learned interatomic potential found its low states, of which a few were chosen to stand for the rest. The states were relaxed in DFT (VASP 6.6.1, r²SCAN+rVV10, PAW, a cutoff of 600 eV, no spin-orbit coupling and no U), keeping their symmetry. They were picked by the potential's energies, as the lowest states of the close polymorphs and of some unlike ones, with samples of the orderings, so some low states are left out. The relaxations used a coarser k-mesh than the final energies and bands. Spins started parallel, so other magnetic orders weren't tried here. A structure is given by its space group, its conventional cell in Å and degrees, and one atom of each site, with its Wyckoff position and fractional coordinates. Wave vectors and meshes refer to the primitive cell that was calculated, which isn't always the one printed. An atom's neighbours are those within 1.2 times the distance of its nearest, with each distance scaled by the two atoms' covalent radii, and any within the sum of those radii.

The states, with their space group (at a looser tolerance than in the listed structures), their energy in meV per atom above the lowest in DFT and in the learned potential, their volume in Å³/atom, and their r²SCAN+rVV10 gap in eV:
S24 (an ordered state), P1: 0.0, +14.2, 20.21, metal, spin-polarised
S10 (an ordered state), P1: +13.7, +7.5, 18.97, metal, spin-polarised
S18 (an ordered state), P-1: +14.4, +11.5, 18.94, metal, spin-polarised
S11 (an ordered state), P1: +30.4, +7.7, 19.34, 0.19, spin-polarised
F1-1 (one ordering of polymorph F1), P21: +32.5, 0.0, 19.02, 0.38, spin-polarised
S15 (an ordered state), P1: +32.6, +9.5, 18.53, metal, spin-polarised
S12 (an ordered state), P21/c: +33.1, +8.3, 19.02, 0.31, spin-polarised
S3 (an ordered state), P21: +34.5, +1.1, 18.68, 0.35, spin-polarised
S9 (an ordered state), P-1: +34.8, +6.9, 18.98, 0.30, not fully relaxed, spin-polarised
S2 (an ordered state), P21: +35.2, +0.8, 18.00, 0.29, spin-polarised
F2-1 (one ordering of polymorph F2), P21: +35.3, +1.3, 18.36, 0.35, spin-polarised
F2-3 (an ordering of polymorph F2), P1: +38.4, +4.4, 18.25, 0.30, spin-polarised
S26 (an ordered state), P21/m: +40.2, +14.4, 18.82, metal, spin-polarised
F2-7 (an ordering of polymorph F2), P1: +40.4, +8.1, 18.35, 0.18, spin-polarised
S27 (an ordered state), P21: +43.5, +14.4, 19.42, 0.00, spin-polarised
F1-SQS (a special quasirandom structure of polymorph F1), P-1: +151.2, +129.8, 18.41, metal, spin-polarised

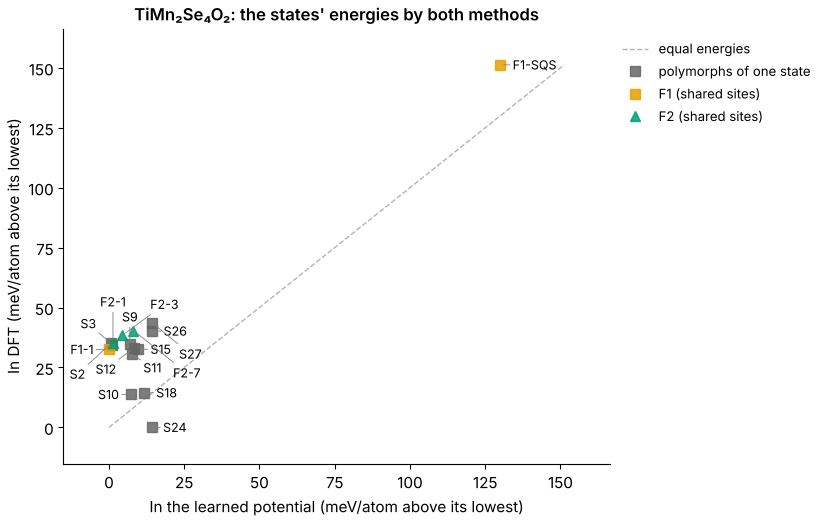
The static energies of the 16 states calculated in r²SCAN+rVV10 against the learned potential's, by polymorph. DFT puts S24 lowest, and the potential's lowest of these, F1-1, 32.5 meV/atom above it. After a common shift the two differ by 13.2 meV/atom, as a root mean square.

## Each polymorph's properties

Each polymorph has its own properties, averaged over its own orderings and no others. An ordering's share is the potential's, for all the orderings that it stands for, times the Boltzmann factor of what DFT changes in the energy of its cell. Where one ordering's DFT energy is rough, its polymorph keeps the potential's shares, and DFT moves no weight. An error of 1 meV per atom in a large cell is several kT, so DFT's shares can fall on one ordering by chance, and the average under the potential's own shares follows in brackets. The spread is that over the orderings. The polymorphs' properties are for static structures, with no thermal expansion and no shift of the gap by vibrations.

Polymorph S24, which is taken as one ordered structure:
volume: 20.21 Å³/atom
share that is metallic: 1.00
r²SCAN+rVV10 gap: 0.000 eV
net moment: 1.013 μB/atom
density of states at the Fermi level: 0.164 per eV and atom

Polymorph S10, which is taken as one ordered structure:
volume: 18.97 Å³/atom
share that is metallic: 1.00
r²SCAN+rVV10 gap: 0.000 eV
net moment: 1.056 μB/atom
density of states at the Fermi level: 0.179 per eV and atom

Polymorph S18, which is taken as one ordered structure:
volume: 18.94 Å³/atom
share that is metallic: 1.00
r²SCAN+rVV10 gap: 0.000 eV
net moment: 1.056 μB/atom
density of states at the Fermi level: 0.158 per eV and atom

Polymorph S11, which is taken as one ordered structure:
volume: 19.34 Å³/atom
r²SCAN+rVV10 gap: 0.195 eV
r²SCAN+rVV10 direct gap: 0.504 eV
net moment: 1.111 μB/atom
mean inverse hole mass: 0.26 per electron mass
mean inverse electron mass: 1.94 per electron mass

Polymorph F1, from its one ordering with a weight in DFT, F1-1:
volume: 19.02 Å³/atom
r²SCAN+rVV10 gap: 0.384 eV
r²SCAN+rVV10 direct gap: 0.607 eV
net moment: 1.111 μB/atom
mean inverse hole mass: 0.78 per electron mass
mean inverse electron mass: 0.98 per electron mass

Polymorph S15, which is taken as one ordered structure:
volume: 18.53 Å³/atom
share that is metallic: 1.00
r²SCAN+rVV10 gap: 0.000 eV
net moment: 1.090 μB/atom
density of states at the Fermi level: 0.148 per eV and atom

Polymorph S12, which is taken as one ordered structure:
volume: 19.02 Å³/atom
r²SCAN+rVV10 gap: 0.312 eV
r²SCAN+rVV10 direct gap: 0.440 eV
net moment: 1.111 μB/atom
mean inverse hole mass: 1.28 per electron mass
mean inverse electron mass: 0.98 per electron mass

Polymorph S3, which is taken as one ordered structure:
volume: 18.68 Å³/atom
r²SCAN+rVV10 gap: 0.348 eV
r²SCAN+rVV10 direct gap: 0.583 eV
net moment: 1.111 μB/atom
mean inverse hole mass: 0.58 per electron mass
mean inverse electron mass: 1.13 per electron mass

Polymorph S9, which is taken as one ordered structure:
volume: 18.98 Å³/atom
r²SCAN+rVV10 gap: 0.304 eV
r²SCAN+rVV10 direct gap: 0.459 eV
net moment: 1.111 μB/atom
mean inverse hole mass: 0.88 per electron mass
mean inverse electron mass: 0.15 per electron mass

Polymorph S2, from its one ordering with a weight in DFT, S2:
volume: 18.00 Å³/atom
r²SCAN+rVV10 gap: 0.290 eV
r²SCAN+rVV10 direct gap: 0.539 eV
net moment: 1.111 μB/atom
mean inverse hole mass: 1.12 per electron mass
mean inverse electron mass: 1.46 per electron mass

Polymorph F2 at 100 K: F2-1 100%. That is 1.0 effective orderings, and the weights are the potential's.
volume: 18.36 Å³/atom
r²SCAN+rVV10 gap: 0.346 eV
r²SCAN+rVV10 direct gap: 0.592 eV
net moment: 1.111 μB/atom
mean inverse hole mass: 0.32 per electron mass
mean inverse electron mass: 1.21 per electron mass

Polymorph F2 at 200 K: F2-1 100%. That is 1.0 effective orderings, and the weights are the potential's.
volume: 18.36 Å³/atom, spread 0.00 (18.36)
r²SCAN+rVV10 gap: 0.346 eV, spread 0.000 (0.346)
r²SCAN+rVV10 direct gap: 0.592 eV, spread 0.001 (0.592)
net moment: 1.111 μB/atom
mean inverse hole mass: 0.32 per electron mass, spread 0.00 (0.32)
mean inverse electron mass: 1.21 per electron mass, spread 0.00 (1.21)

Polymorph F2 at 300 K: F2-1 100%. That is 1.0 effective orderings, and DFT moved under 0.05% of the weight.
volume: 18.36 Å³/atom, spread 0.00 (18.36)
r²SCAN+rVV10 gap: 0.346 eV, spread 0.003 (0.346)
r²SCAN+rVV10 direct gap: 0.591 eV, spread 0.004 (0.592)
net moment: 1.111 μB/atom
mean inverse hole mass: 0.32 per electron mass, spread 0.01 (0.32)
mean inverse electron mass: 1.21 per electron mass, spread 0.01 (1.21)

Polymorph F2 at 450 K: F2-1 98%, F2-3 1.3%. That is 1.0 effective orderings, and DFT moved 0.4% of the weight.
volume: 18.36 Å³/atom, spread 0.01 (18.36)
r²SCAN+rVV10 gap: 0.345 eV, spread 0.012 (0.345)
r²SCAN+rVV10 direct gap: 0.590 eV, spread 0.015 (0.590)
net moment: 1.111 μB/atom
mean inverse hole mass: 0.32 per electron mass, spread 0.05 (0.32)
mean inverse electron mass: 1.21 per electron mass, spread 0.04 (1.21)

Polymorph F2 at 600 K: F2-1 94%, F2-3 3.7%, F2-7 2.4%. That is 1.1 effective orderings, and DFT moved 2.0% of the weight.
volume: 18.36 Å³/atom, spread 0.02 (18.36)
r²SCAN+rVV10 gap: 0.340 eV, spread 0.026 (0.344)
r²SCAN+rVV10 direct gap: 0.584 eV, spread 0.030 (0.588)
net moment: 1.111 μB/atom
mean inverse hole mass: 0.33 per electron mass, spread 0.11 (0.31)
mean inverse electron mass: 1.20 per electron mass, spread 0.06 (1.20)

Polymorph F2 at 750 K: F2-1 87%, F2-3 6.5%, F2-7 6.5%. That is 1.3 effective orderings, and DFT moved 4.8% of the weight.
volume: 18.36 Å³/atom, spread 0.03 (18.36)
r²SCAN+rVV10 gap: 0.332 eV, spread 0.041 (0.340)
r²SCAN+rVV10 direct gap: 0.575 eV, spread 0.045 (0.583)
net moment: 1.111 μB/atom
mean inverse hole mass: 0.35 per electron mass, spread 0.17 (0.31)
mean inverse electron mass: 1.18 per electron mass, spread 0.08 (1.19)

Polymorph F2 at 900 K: F2-1 79%, F2-7 12%, F2-3 9.1%. That is 1.6 effective orderings, and DFT moved 8.2% of the weight.
volume: 18.35 Å³/atom, spread 0.03 (18.35)
r²SCAN+rVV10 gap: 0.322 eV, spread 0.054 (0.335)
r²SCAN+rVV10 direct gap: 0.563 eV, spread 0.058 (0.576)
net moment: 1.111 μB/atom
mean inverse hole mass: 0.38 per electron mass, spread 0.23 (0.32)
mean inverse electron mass: 1.17 per electron mass, spread 0.09 (1.18)

Polymorph F2 at 1050 K: F2-1 70%, F2-7 19%, F2-3 11%. That is 1.9 effective orderings, and DFT moved 11% of the weight.
volume: 18.35 Å³/atom, spread 0.04 (18.35)
r²SCAN+rVV10 gap: 0.309 eV, spread 0.064 (0.327)
r²SCAN+rVV10 direct gap: 0.549 eV, spread 0.068 (0.567)
net moment: 1.111 μB/atom
mean inverse hole mass: 0.42 per electron mass, spread 0.28 (0.34)
mean inverse electron mass: 1.15 per electron mass, spread 0.10 (1.16)

Polymorph F2 at 1200 K: F2-1 61%, F2-7 27%, F2-3 12%. That is 2.2 effective orderings, and DFT moved 14% of the weight.
volume: 18.35 Å³/atom, spread 0.04 (18.35)
r²SCAN+rVV10 gap: 0.297 eV, spread 0.071 (0.318)
r²SCAN+rVV10 direct gap: 0.536 eV, spread 0.074 (0.557)
net moment: 1.111 μB/atom
mean inverse hole mass: 0.46 per electron mass, spread 0.31 (0.37)
mean inverse electron mass: 1.14 per electron mass, spread 0.10 (1.15)

Polymorph F2 at 1500 K: F2-1 46%, F2-7 41%, F2-3 13%. That is 2.5 effective orderings, and DFT moved 15% of the weight.
volume: 18.34 Å³/atom, spread 0.04 (18.34)
r²SCAN+rVV10 gap: 0.273 eV, spread 0.077 (0.297)
r²SCAN+rVV10 direct gap: 0.511 eV, spread 0.079 (0.535)
net moment: 1.111 μB/atom
mean inverse hole mass: 0.55 per electron mass, spread 0.35 (0.44)
mean inverse electron mass: 1.11 per electron mass, spread 0.10 (1.13)

Polymorph F2 at 1800 K: F2-7 53%, F2-1 35%, F2-3 12%. That is 2.4 effective orderings, and DFT moved 15% of the weight.
volume: 18.34 Å³/atom, spread 0.04 (18.34)
r²SCAN+rVV10 gap: 0.254 eV, spread 0.077 (0.277)
r²SCAN+rVV10 direct gap: 0.492 eV, spread 0.078 (0.514)
net moment: 1.111 μB/atom
mean inverse hole mass: 0.63 per electron mass, spread 0.36 (0.52)
mean inverse electron mass: 1.10 per electron mass, spread 0.10 (1.11)

Polymorph S26, which is taken as one ordered structure:
volume: 18.82 Å³/atom
share that is metallic: 1.00
r²SCAN+rVV10 gap: 0.000 eV
net moment: 1.097 μB/atom
density of states at the Fermi level: 0.122 per eV and atom

Polymorph S27, which is taken as one ordered structure:
volume: 19.42 Å³/atom
r²SCAN+rVV10 gap: 0.000 eV
r²SCAN+rVV10 direct gap: 0.558 eV
net moment: 1.111 μB/atom
mean inverse hole mass: 2.05 per electron mass
mean inverse electron mass: 0.17 per electron mass

The average r²SCAN+rVV10 gap of polymorph F2 at 300 K, as each ordering's share times its value:
F2-1: 0.9983 × 0.346 = 0.3454
F2-3: 0.0015 × 0.300 = 0.0005
The sum is 0.3459 over shares of 0.9998, which gives 0.346 eV.

The average r²SCAN+rVV10 gap of polymorph F2 at 900 K, as each ordering's share times its value:
F2-1: 0.7853 × 0.346 = 0.2717
F2-7: 0.1239 × 0.182 = 0.0226
F2-3: 0.0908 × 0.300 = 0.0272
The sum is 0.3215 over shares of 1.0000, which gives 0.322 eV.

The mean density of states of polymorph S2 at 300 K, per eV and atom, every 0.2 eV from -8 eV, with each ordering's valence top or Fermi level at 0:
0.00 0.00 0.00 0.00 0.05 0.30 0.41 0.83 0.90 0.86 0.81 0.90 0.92 0.79 0.75 0.74 0.73 0.74 0.74 0.64 0.71 0.73 1.05 1.20 0.99 0.81 0.85 0.81 0.68 0.63 0.72 0.56 0.54 0.37 0.30 0.37 0.20 0.16 0.29 0.14 0.11 0.01 0.08 0.50 0.63 0.50 0.61 0.90 0.91 0.82 1.02 1.03 0.85 0.86 0.98 0.85

The mean density of states of polymorph S2 at 900 K, per eV and atom, every 0.2 eV from -8 eV, with each ordering's valence top or Fermi level at 0:
0.00 0.00 0.00 0.00 0.05 0.30 0.41 0.83 0.90 0.86 0.81 0.90 0.92 0.79 0.75 0.74 0.73 0.74 0.74 0.64 0.71 0.73 1.05 1.20 0.99 0.81 0.85 0.81 0.68 0.63 0.72 0.56 0.54 0.37 0.30 0.37 0.20 0.16 0.29 0.14 0.11 0.01 0.08 0.50 0.63 0.50 0.61 0.90 0.91 0.82 1.02 1.03 0.85 0.86 0.98 0.85

The mean density of states of polymorph F1 at 300 K, per eV and atom, every 0.2 eV from -8 eV, with each ordering's valence top or Fermi level at 0:
0.00 0.00 0.00 0.00 0.00 0.00 0.14 0.31 0.70 1.27 1.13 0.84 0.90 0.90 0.71 0.68 0.83 0.99 0.85 0.79 0.86 0.93 1.33 1.35 0.91 0.73 0.58 0.69 0.59 0.62 0.60 0.61 0.51 0.49 0.37 0.30 0.14 0.20 0.22 0.17 0.10 0.01 0.04 0.30 0.58 0.68 0.64 0.70 0.78 0.97 1.12 1.07 0.83 0.85 0.92 0.90 0.76

The mean density of states of polymorph F1 at 900 K, per eV and atom, every 0.2 eV from -8 eV, with each ordering's valence top or Fermi level at 0:
0.00 0.00 0.00 0.00 0.00 0.00 0.14 0.31 0.70 1.27 1.13 0.84 0.90 0.90 0.71 0.68 0.83 0.99 0.85 0.79 0.86 0.93 1.33 1.35 0.91 0.73 0.58 0.69 0.59 0.62 0.60 0.61 0.51 0.49 0.37 0.30 0.14 0.20 0.22 0.17 0.10 0.01 0.04 0.30 0.58 0.68 0.64 0.70 0.78 0.97 1.12 1.07 0.83 0.85 0.92 0.90 0.76

The mean density of states of polymorph F2 at 300 K, per eV and atom, every 0.2 eV from -8 eV, with each ordering's valence top or Fermi level at 0:
0.00 0.00 0.00 0.00 0.02 0.20 0.33 0.66 0.82 0.98 0.92 0.88 0.92 0.81 0.73 0.75 0.79 0.81 0.79 0.71 0.74 0.82 1.15 1.26 0.95 0.80 0.76 0.77 0.63 0.65 0.62 0.56 0.55 0.40 0.32 0.36 0.18 0.18 0.27 0.14 0.10 0.01 0.08 0.44 0.60 0.57 0.62 0.84 0.88 0.87 1.04 1.05 0.87

The mean density of states of polymorph F2 at 900 K, per eV and atom, every 0.2 eV from -8 eV, with each ordering's valence top or Fermi level at 0:
0.00 0.00 0.00 0.00 0.04 0.22 0.37 0.68 0.84 0.97 0.92 0.90 0.91 0.80 0.74 0.75 0.79 0.81 0.78 0.71 0.74 0.85 1.17 1.22 0.92 0.79 0.77 0.76 0.63 0.65 0.61 0.55 0.54 0.40 0.32 0.33 0.18 0.19 0.26 0.14 0.09 0.01 0.12 0.47 0.59 0.57 0.64 0.85 0.88 0.89 1.04 1.02 0.87

